# Local structure and the atoms' vibrations: Mn3Sn2SO9, polymorph S1

The nominal charges in Mn3Sn2SO9 are Mn +4, Sn +4, S -2 and O -2.

The phonons here are calculated in the learned interatomic potential that was used for the structure search.

Total scattering and X-ray absorption fine structure see distances between atoms, blurred by vibration. Neighbours tend to move together, so the blur is less than their separate motions would give. For two atoms joined by the unit vector d, the mean square relative displacement is σ² = d·U₁·d + d·U₂·d − 2⟨(d·u₁)(d·u₂)⟩, where U is an atom's own mean square displacement and the last term is summed over all the phonons with their phases.

## Polymorph S1

The phonons are the learned potential's, from a supercell of 3360 atoms and a mesh of 12×8×6 wave vectors. Distances are those of its static structure, with no thermal expansion.

### Near contacts

Each row is a set of contacts that symmetry makes equal, in the first shell of its two elements. Two elements are listed if their shortest distance is within 1.25 times the larger of their nearest-neighbour distances. A shell ends at the widest gap in their distances that begins within 1.35 times the shortest. σ² is in Å². The last column is the share of the two atoms' separate motion at 300 K that their moving together removes.

| Pair | Length (Å) | In the primitive cell | σ² at 20 K | σ² at 100 K | σ² at 200 K | σ² at 300 K | σ² at 450 K | σ² at 600 K | Correlation |
| --- | --- | --- | --- | --- | --- | --- | --- | --- | --- |
| S–O | 1.500 | 2 | 0.0015 | 0.0015 | 0.0016 | 0.0016 | 0.0017 | 0.0019 | 89% |
| S–O | 1.553 | 2 | 0.0018 | 0.0018 | 0.0018 | 0.0019 | 0.0021 | 0.0024 | 85% |
| S–O | 1.575 | 2 | 0.0020 | 0.0020 | 0.0020 | 0.0021 | 0.0024 | 0.0027 | 84% |
| Mn–O | 2.055 | 2 | 0.0028 | 0.0029 | 0.0034 | 0.0040 | 0.0053 | 0.0067 | 61% |
| Mn–O | 2.095 | 2 | 0.0033 | 0.0034 | 0.0041 | 0.0052 | 0.0070 | 0.0089 | 62% |
| Mn–O | 2.112 | 2 | 0.0035 | 0.0037 | 0.0044 | 0.0056 | 0.0075 | 0.0096 | 57% |
| Mn–O | 2.145 | 2 | 0.0034 | 0.0037 | 0.0046 | 0.0059 | 0.0080 | 0.0103 | 47% |
| Mn–O | 2.147 | 2 | 0.0035 | 0.0037 | 0.0046 | 0.0058 | 0.0079 | 0.0102 | 52% |
| Mn–O | 2.148 | 2 | 0.0036 | 0.0037 | 0.0046 | 0.0058 | 0.0078 | 0.0100 | 58% |
| Mn–O | 2.160 | 2 | 0.0039 | 0.0041 | 0.0051 | 0.0065 | 0.0089 | 0.0115 | 59% |
| Mn–O | 2.185 | 2 | 0.0044 | 0.0048 | 0.0063 | 0.0082 | 0.0115 | 0.0150 | 54% |
| Mn–O | 2.186 | 2 | 0.0037 | 0.0042 | 0.0055 | 0.0072 | 0.0100 | 0.0130 | 45% |
| Mn–O | 2.197 | 2 | 0.0045 | 0.0051 | 0.0070 | 0.0093 | 0.0131 | 0.0170 | 47% |
| Mn–O | 2.213 | 2 | 0.0040 | 0.0043 | 0.0055 | 0.0072 | 0.0099 | 0.0129 | 46% |
| Mn–O | 2.237 | 2 | 0.0046 | 0.0051 | 0.0069 | 0.0091 | 0.0129 | 0.0167 | 39% |
| Mn–O | 2.264 | 2 | 0.0050 | 0.0054 | 0.0073 | 0.0097 | 0.0137 | 0.0178 | 40% |
| Mn–O | 2.323 | 2 | 0.0052 | 0.0062 | 0.0089 | 0.0121 | 0.0173 | 0.0226 | 20% |
| Mn–O | 2.332 | 2 | 0.0055 | 0.0063 | 0.0089 | 0.0121 | 0.0173 | 0.0226 | 24% |
| Mn–O | 2.342 | 2 | 0.0057 | 0.0066 | 0.0094 | 0.0129 | 0.0185 | 0.0242 | 21% |
| Mn–O | 2.417 | 2 | 0.0066 | 0.0093 | 0.0149 | 0.0211 | 0.0309 | 0.0407 | −2% |
| Sn–O | 2.005 | 2 | 0.0021 | 0.0021 | 0.0023 | 0.0025 | 0.0031 | 0.0039 | 70% |
| Sn–O | 2.012 | 2 | 0.0021 | 0.0021 | 0.0022 | 0.0025 | 0.0032 | 0.0039 | 72% |
| Sn–O | 2.014 | 2 | 0.0022 | 0.0022 | 0.0023 | 0.0026 | 0.0033 | 0.0041 | 72% |
| Sn–O | 2.033 | 2 | 0.0023 | 0.0023 | 0.0025 | 0.0029 | 0.0036 | 0.0045 | 71% |
| Sn–O | 2.036 | 2 | 0.0022 | 0.0023 | 0.0025 | 0.0028 | 0.0036 | 0.0044 | 71% |
| Sn–O | 2.060 | 2 | 0.0024 | 0.0025 | 0.0028 | 0.0032 | 0.0042 | 0.0052 | 69% |
| Sn–O | 2.061 | 2 | 0.0023 | 0.0024 | 0.0026 | 0.0031 | 0.0039 | 0.0049 | 65% |
| Sn–O | 2.068 | 2 | 0.0024 | 0.0024 | 0.0027 | 0.0032 | 0.0041 | 0.0051 | 62% |
| Sn–O | 2.080 | 2 | 0.0025 | 0.0025 | 0.0028 | 0.0033 | 0.0043 | 0.0053 | 65% |
| Sn–O | 2.108 | 2 | 0.0029 | 0.0029 | 0.0034 | 0.0041 | 0.0054 | 0.0069 | 62% |
| Sn–O | 2.139 | 2 | 0.0030 | 0.0031 | 0.0037 | 0.0046 | 0.0061 | 0.0078 | 57% |
| Sn–O | 2.181 | 2 | 0.0030 | 0.0032 | 0.0040 | 0.0051 | 0.0069 | 0.0089 | 54% |

Where a shell is narrow, a measurement sees its thermal σ² and the static variance of its lengths added together. By kind, and split at any gap of over 0.2 Å, these are:

| Pair | Contacts in the primitive cell | Mean length (Å) | Static variance (Å²) | Thermal σ² at 20 K (Å²) | At 300 K | Range of lengths (Å) | Range of σ² at 300 K |
| --- | --- | --- | --- | --- | --- | --- | --- |
| S–O | 6 | 1.543 | 0.0010 | 0.0018 | 0.0019 | 1.500 to 1.575 | 0.0016 to 0.0021 |
| Mn–O | 34 | 2.209 | 0.0091 | 0.0043 | 0.0087 | 2.055 to 2.417 | 0.0040 to 0.0211 |
| Sn–O | 24 | 2.066 | 0.0027 | 0.0024 | 0.0033 | 2.005 to 2.181 | 0.0025 to 0.0051 |

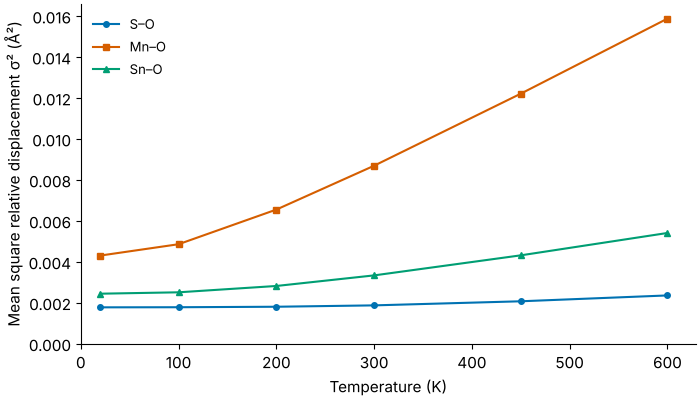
The mean σ² of each kind of near contact in S1. A stiff bond has a small value that rises slowly.

### Pair distribution

Every pair within 13.5 Å adds a Gaussian of variance σ² at its distance. With ρᵢⱼ(r) the pairs of two elements per Å and per atom, each counted from both of its atoms, ρ the atoms per Å³ and w an element's weight, G(r) = Σ wᵢ·wⱼ·ρᵢⱼ(r)/(⟨w⟩²·r) − 4πr·ρ. Here ρ = 1/12.324. For X-rays w is taken as the atomic number, and for neutrons it is the natural element's scattering length in pymatgen's table. That length is negative for Mn, whose pairs with the other elements give negative peaks. At 300 K, in 1/Å²:

| r (Å) | X-rays | neutrons |
| --- | --- | --- |
| 1.20 | −1.22 | −1.22 |
| 1.30 | −1.33 | −1.33 |
| 1.40 | −1.41 | −1.38 |
| 1.50 | −0.92 | 0.20 |
| 1.60 | −1.18 | −0.35 |
| 1.70 | −1.73 | −1.71 |
| 1.80 | −1.83 | −1.84 |
| 1.90 | −1.60 | −1.43 |
| 2.00 | 3.03 | 5.37 |
| 2.10 | 3.90 | 1.43 |
| 2.20 | 0.91 | −5.04 |
| 2.30 | −0.95 | −4.31 |
| 2.40 | −1.68 | −1.67 |
| 2.50 | −2.21 | −1.98 |
| 2.60 | −2.44 | −1.86 |
| 2.70 | −2.29 | 1.16 |
| 2.80 | −2.15 | 3.11 |
| 2.90 | −1.85 | 4.53 |
| 3.00 | −0.36 | 4.75 |
| 3.10 | 5.96 | 3.35 |
| 3.20 | 2.41 | 0.19 |
| 3.30 | 2.16 | −1.54 |
| 3.40 | 2.87 | −1.70 |
| 3.50 | 1.92 | −0.12 |
| 3.60 | 1.38 | 0.73 |
| 3.70 | 1.08 | −0.62 |
| 3.80 | 0.50 | −2.75 |
| 3.90 | −0.32 | −3.22 |
| 4.00 | −1.40 | −2.30 |
| 4.10 | −1.18 | −1.07 |
| 4.20 | −0.72 | −1.15 |
| 4.30 | −0.89 | −1.37 |
| 4.40 | −1.08 | −0.76 |
| 4.50 | −1.36 | −0.87 |
| 4.60 | −1.10 | −0.01 |
| 4.70 | −0.09 | 1.68 |
| 4.80 | −0.03 | 0.89 |
| 4.90 | −0.92 | −0.36 |
| 5.00 | −1.85 | −0.01 |
| 5.10 | −2.11 | 0.94 |
| 5.20 | −1.41 | 1.50 |
| 5.30 | 1.48 | 3.40 |
| 5.40 | 1.35 | 3.50 |
| 5.50 | 0.83 | 1.77 |
| 5.60 | 1.58 | 0.24 |
| 5.70 | 1.08 | −0.10 |
| 5.80 | −0.73 | −0.11 |
| 5.90 | −1.56 | −0.09 |
| 6.00 | −1.60 | 0.57 |
| 6.10 | −0.92 | 1.02 |
| 6.20 | 0.69 | 0.01 |
| 6.30 | 2.02 | −1.29 |
| 6.40 | 2.97 | −0.89 |
| 6.50 | 2.90 | −0.50 |
| 6.60 | 0.96 | −2.16 |
| 6.70 | −0.14 | −2.67 |
| 6.80 | −0.76 | −1.60 |
| 6.90 | −1.08 | −0.67 |
| 7.00 | −1.38 | −0.34 |
| 7.10 | −1.76 | −0.06 |
| 7.20 | −1.90 | −0.17 |
| 7.30 | −1.50 | −0.84 |
| 7.40 | −0.35 | −0.67 |
| 7.50 | 0.36 | −0.18 |
| 7.60 | 0.09 | −0.02 |
| 7.70 | −0.77 | 0.41 |
| 7.80 | −0.99 | 0.44 |
| 7.90 | −1.10 | −0.08 |
| 8.00 | −0.73 | 0.22 |

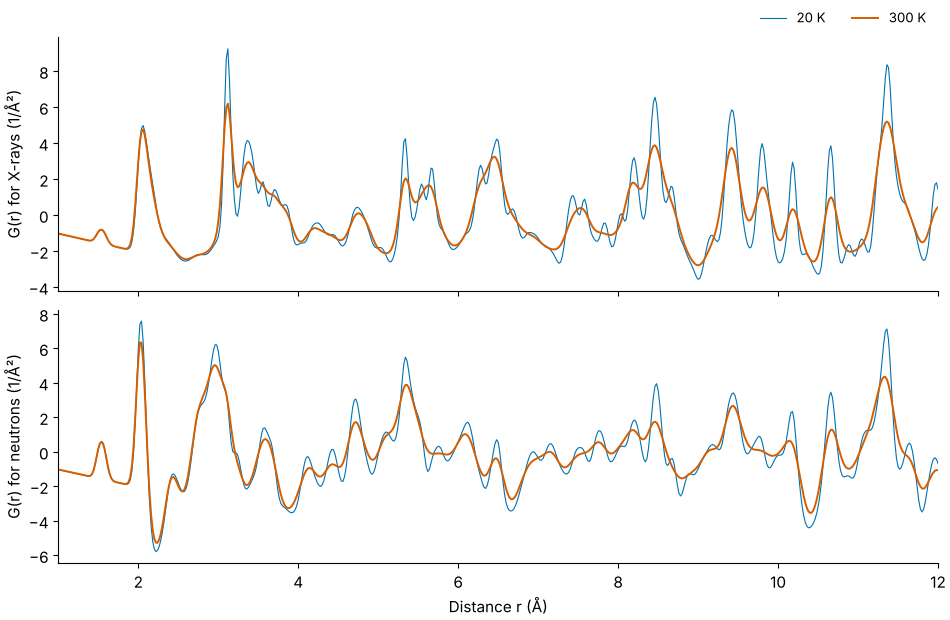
The reduced pair distribution function of S1 at 20 and 300 K, weighted for X-rays and for neutrons. The peaks' widths come from harmonic vibration alone, with no instrument's blur.

### Kinetic energies and isotopes

An atom's kinetic energy K is half of its share of every mode's energy, and its mean force constant is its mass times its mean square angular frequency. K exceeds the classical 3kT/2 by an amount that, when hot, goes as the force constant over the mass, so among one element's sites the stiffest draws the heavy isotopes most. Modes too soft to count elsewhere are given their classical energy here. For a nominal isotope one unit heavier than the element's mean mass m, whether or not it has one, ln β = (K/kT − 3/2)/(m + 1), to first order in the mass. For the first site below at 300 K that is (52.683/25.852 − 1.5)/(16.00 + 1) = 31.64×10⁻³. Between two phases at equilibrium the difference of their 1000 ln β is the vibrational part of the fractionation, per thousand. In the heaviest elements the nucleus's size matters more.

| Element | Atoms | Nearest neighbour (Å) | K at 20 K (meV) | K at 300 K | K at 600 K | Force constant (N/m) | 1000 ln β at 300 K | At 600 K |
| --- | --- | --- | --- | --- | --- | --- | --- | --- |
| O | 2 | 2.068 | 39.980 | 52.683 | 85.007 | 194 | 31.64 | 8.48 |
| O | 2 | 2.036 | 43.400 | 55.189 | 86.467 | 233 | 37.34 | 10.14 |
| O | 2 | 2.005 | 42.574 | 54.525 | 86.072 | 222 | 35.83 | 9.69 |
| O | 2 | 2.033 | 38.982 | 51.913 | 84.555 | 182 | 29.89 | 7.96 |
| O | 1 | 2.060 | 37.717 | 51.774 | 84.551 | 182 | 29.57 | 7.96 |
| O | 1 | 2.012 | 44.719 | 56.049 | 87.000 | 248 | 39.30 | 10.75 |
| O | 2 | 1.553 | 42.700 | 56.682 | 87.723 | 272 | 40.74 | 11.57 |
| O | 2 | 1.500 | 42.820 | 58.333 | 89.115 | 316 | 44.50 | 13.15 |
| O | 2 | 2.014 | 41.560 | 53.539 | 85.475 | 206 | 33.59 | 9.01 |
| O | 2 | 1.575 | 42.433 | 56.095 | 87.277 | 259 | 39.41 | 11.06 |
| S | 2 | 1.500 | 47.330 | 60.868 | 90.442 | 700 | 25.85 | 7.54 |
| Mn | 2 | 2.112 | 16.983 | 41.685 | 79.045 | 131 | 2.01 | 0.51 |
| Mn | 2 | 2.095 | 17.794 | 41.928 | 79.171 | 142 | 2.18 | 0.56 |
| Mn | 2 | 2.055 | 17.349 | 41.852 | 79.134 | 139 | 2.13 | 0.55 |
| Sn | 2 | 2.005 | 20.001 | 43.372 | 79.972 | 464 | 1.48 | 0.39 |
| Sn | 2 | 2.033 | 19.708 | 43.069 | 79.793 | 428 | 1.39 | 0.36 |

## Limits

As a test, six supercells were drawn from the harmonic phonons' own distribution of displacements, with zero-point motion. This is the rms force that the harmonic constants miss in them, as a share of the whole, at the first of 100, 300 and 600 K where it passes 40%. The test's supercell is smaller than the phonons', and has harmonic constants of its own. A large share need not shift an element's mean frequency much.

| T (K) | All atoms of S1 | O | S | Mn | Sn |
| --- | --- | --- | --- | --- | --- |
| 600 | 31% | 31% | 28% | 42% | 27% |

The motion is harmonic, so the peaks are symmetric. These values have no error bar of their own. The potential has no spins, so magnetic order, its heat capacity and its coupling to the lattice are left out. For Mn in S1 42% of the rms force isn't harmonic at 600 K, so that element's motion is rough from there. No separate long-range electric term is added to the phonons, so the splitting of longitudinal from transverse optical modes is missing at Γ and rough near it.
